# Elastic constants: CaNi5Sn3, polymorph S1 (part 2 of 2)

Calculated with VASP (r²SCAN+rVV10).

CaNi5Sn3 is treated as an alloy, with no charges.

## Elastic constants of CaNi5Sn3, polymorph S1

The last point's cell, positions and forces are:

```
  volume of cell :      298.12
      direct lattice vectors                 reciprocal lattice vectors
     0.000000000  0.000000000  4.275190800     0.000000000 -0.000000000  0.233907689
     8.973371671  0.000000029  0.000000000     0.111440831  0.064340394 -0.000000000
    -4.486685861  7.771167810  0.000000000    -0.000000000  0.128680788  0.000000000

 POSITION                                       TOTAL-FORCE (eV/Angst)
 -----------------------------------------------------------------------------------
      4.48669      2.59039      0.00000         0.000000     -0.000000      0.000000
     -0.00000      5.18078      0.00000         0.000000     -0.000000      0.000000
      0.02150      2.60039      2.13760        -0.003632      0.001137      0.000000
      2.22394      6.48959      2.13760         0.000831     -0.003714     -0.000000
     -2.24543      6.45236      2.13760         0.002801      0.002577      0.000000
      4.50818      5.17078      2.13760        -0.003632     -0.001137     -0.000000
      2.24125      1.31881      2.13760         0.002801     -0.002577     -0.000000
      6.71062      1.28158      2.13760         0.000831      0.003714      0.000000
      6.04378      0.00000      0.00000         0.009930      0.000000     -0.000000
      1.46480      2.53710      0.00000        -0.004965     -0.008600     -0.000000
     -3.02189      5.23407      0.00000        -0.004965      0.008600      0.000000
      0.00000      0.00000      2.13760         0.000000     -0.000000      0.000000
      3.54951      6.14794      0.00000         0.001938      0.003357     -0.000000
      1.87435      0.00000      0.00000        -0.003876     -0.000000      0.000000
     -0.93717      1.62323      0.00000         0.001938     -0.003357      0.000000
      4.50649      0.00000      2.13760         0.004906      0.000000     -0.000000
     -2.25324      3.90273      2.13760        -0.002453      0.004248     -0.000000
      2.23344      3.86844      2.13760        -0.002453     -0.004248     -0.000000
 -----------------------------------------------------------------------------------
    total drift:                                0.000003      0.000004      0.000000
```

Strain 2 reversed is ε₃ = −2%.

```
point 1
DAV:  34    -0.298123072284E+03    0.29293E-07   -0.77907E-06 15184   0.414E-02
   1 F= -.29812307E+03 E0= -.29812307E+03  d E =0.000000E+00
  in kB      -1.73743    -1.73743    33.28780    -0.00000     0.00000     0.00000
  largest force 173.0 meV/Å
point 2
DAV:  20    -0.298141100089E+03   -0.12606E-06   -0.76064E-07  8784   0.251E-02
   1 F= -.29814110E+03 E0= -.29814110E+03  d E =0.000000E+00
  in kB      -1.98616    -1.98616    22.78868    -0.00000    -0.00000    -0.00000
  largest force 14.3 meV/Å
point 3
DAV:  13    -0.298141143274E+03    0.11280E-06   -0.72337E-07  7784   0.313E-02
   1 F= -.29814114E+03 E0= -.29814114E+03  d E =0.000000E+00
  in kB      -2.15785    -2.15785    23.09678    -0.00000    -0.00000    -0.00000
  largest force 13.1 meV/Å
point 4
DAV:  10    -0.298141167205E+03    0.43761E-06   -0.71269E-06 15528   0.429E-02
   1 F= -.29814117E+03 E0= -.29814117E+03  d E =0.000000E+00
  in kB      -2.10838    -2.10838    22.98651    -0.00000     0.00000     0.00000
  largest force 1.7 meV/Å
point 5
DAV:  14    -0.298141163469E+03    0.84292E-07   -0.87905E-08  7728   0.714E-03
   1 F= -.29814116E+03 E0= -.29814116E+03  d E =0.000000E+00
  in kB      -2.09732    -2.09732    22.96132    -0.00000    -0.00000     0.00000
  largest force 4.9 meV/Å
```

The last point's cell, positions and forces are:

```
  volume of cell :      286.43
      direct lattice vectors                 reciprocal lattice vectors
     0.000000000  0.000000000  4.107536200     0.000000000 -0.000000000  0.243454945
     8.973371671  0.000000029  0.000000000     0.111440831  0.064340394 -0.000000000
    -4.486685861  7.771167810  0.000000000    -0.000000000  0.128680788  0.000000000

 POSITION                                       TOTAL-FORCE (eV/Angst)
 -----------------------------------------------------------------------------------
      4.48669      2.59039      0.00000        -0.000000      0.000000     -0.000000
     -0.00000      5.18078      0.00000        -0.000000      0.000000     -0.000000
      0.04468      2.64059      2.05377         0.001215      0.004728     -0.000000
      2.17753      6.48956      2.05377        -0.004702     -0.001312      0.000000
     -2.22220      6.41218      2.05377         0.003487     -0.003417     -0.000000
      4.53136      5.13058      2.05377         0.001215     -0.004728     -0.000000
      2.26448      1.35899      2.05377         0.003487      0.003417      0.000000
      6.66421      1.28161      2.05377        -0.004702      0.001312     -0.000000
      6.02943      0.00000      0.00000        -0.001873     -0.000000      0.000000
      1.47197      2.54953      0.00000         0.000936      0.001622     -0.000000
     -3.01472      5.22164      0.00000         0.000936     -0.001622      0.000000
      0.00000      0.00000      2.05377        -0.000000      0.000000      0.000000
      3.56074      6.16739      0.00000         0.001593      0.002759      0.000000
      1.85189      0.00000      0.00000        -0.003186     -0.000000     -0.000000
     -0.92594      1.60378      0.00000         0.001593     -0.002759     -0.000000
      4.46637      0.00000      2.05377        -0.000423     -0.000000      0.000000
     -2.23319      3.86799      2.05377         0.000212     -0.000367      0.000000
      2.25350      3.90318      2.05377         0.000212      0.000367      0.000000
 -----------------------------------------------------------------------------------
    total drift:                               -0.000004     -0.000005      0.000000
```

### From the stresses to their changes

With a finite basis, VASP's normal stresses carry an offset, which its energies don't, and which falls as one over the volume. It can be read from any strain that changes the volume, provided that both its cells settled and stayed in the same state. Between the two signs, Simpson's rule gives the work per volume as (σ₊ + 4σ₀ + σ₋)·ε/3, and the excess of that over the rise in energy per volume, divided by the change in relative volume, is the offset.

| strain | work (MPa) | rise in energy (MPa) | change in relative volume | offset (GPa) |
| --- | --- | --- | --- | --- |
| 1 | 69.49 | -5.43 | 0.040 | 1.873 |
| 2 | 71.35 | -3.73 | 0.040 | 1.877 |

Their median, 1.875 GPa, times the unstrained volume over the cell's own, is taken off every normal stress from here on. The values span 0.004 GPa. That leaves the unstrained cell with a stress of 0.017 0.017 -0.045 0.000 0.000 0.000 GPa.

Strain 1. Less the offset, the relaxed stress is 3.494 1.561 1.353 1.391 0.000 0.000 GPa, and the opposite strain's -4.169 -1.859 -1.841 -1.540 0.000 0.000. Half their difference is 3.832 1.710 1.597 1.466 0.000 0.000 GPa. From the first points, with the atoms clamped, it is 4.143 1.556 1.569 1.727 0.000 0.000 GPa. The atoms relaxed away from where the strain put them. Taking half the difference between the two signs, the root mean square and the largest shift of each element are, in mÅ: Ca 13.3 and 13.3; Ni 18.4 and 22.7; Sn 12.7 and 15.3.

Strain 2. Less the offset, the relaxed stress is 1.496 1.496 3.842 0.000 0.000 0.000 GPa, and the opposite strain's -1.703 -1.703 -4.209 0.000 0.000 0.000. Half their difference is 1.600 1.600 4.026 0.000 0.000 0.000 GPa. From the first points, with the atoms clamped, it is 1.665 1.665 4.891 0.000 0.000 0.000 GPa. The atoms relaxed away from where the strain put them. Taking half the difference between the two signs, the root mean square and the largest shift of each element are, in mÅ: Ca 0.0 and 0.0; Ni 18.4 and 23.2; Sn 16.3 and 20.1.

### Checks

The energies give a second estimate of each strain's stiffness, ε·Cε/|ε|², which owes nothing to the stresses. It can be much noisier, since the number of plane waves changes in steps with the cell, and so is only a check against gross errors. The sag is the work done on a cell, by the trapezoid rule, less its rise in energy, as a mean over the two signs. It is near zero if the response is linear, and large if the atoms or electrons fell into another state.

| strain | stiffness from the stresses (GPa) | from the energies (GPa) | mean sag (meV/atom) | largest shift of an atom (mÅ) | largest stress that the fit misses (GPa) |
| --- | --- | --- | --- | --- | --- |
| 1 | 92.8 | 93.3 | -0.036 | 24.9 | 0.002 |
| 2 | 201.3 | 201.9 | -0.012 | 25.8 | 0.001 |

To test the k-mesh, strain 1's relaxed cells were calculated again on a 14×8×8 mesh, without relaxing further. Less the offset, the stress came out, in GPa, as:

```
strain 1          3.5444 1.5975 1.3427 1.3994 0.0000 0.0000
strain 1 reversed -4.1312 -1.8100 -1.8564 -1.5520 0.0000 0.0000
```

Divided by the strain's smallest component, 2%, the change in half their difference moves a constant by at most 0.50 GPa.

To test the strain's size, strain 1 was repeated at half of it.

For ε₁ = 1%, ε₄ = 1.5%, the points were:

```
point 1
DAV:  56    -0.298186890820E+03   -0.69340E-06   -0.11124E-06 22608   0.438E-02
   1 F= -.29818689E+03 E0= -.29818689E+03  d E =0.000000E+00
  in kB     -39.32844   -27.01980   -26.00484     0.00000    -8.45593     0.00000
  largest force 97.2 meV/Å
point 2
DAV:  18    -0.298190476662E+03    0.27932E-07   -0.73705E-06 43392   0.586E-02
   1 F= -.29819048E+03 E0= -.29819048E+03  d E =0.000000E+00
  in kB     -36.66103   -26.80709   -25.41938     0.00000    -7.09246     0.00000
  largest force 13.1 meV/Å
point 3
DAV:  42    -0.298190474881E+03    0.24627E-06   -0.95970E-07 23352   0.209E-02
   1 F= -.29819047E+03 E0= -.29819047E+03  d E =0.000000E+00
  in kB     -36.43140   -26.59735   -25.13934     0.00000    -7.07780     0.00000
  largest force 11.8 meV/Å
point 4
DAV:  17    -0.298190546237E+03   -0.69071E-07   -0.97924E-07 20336   0.243E-02
   1 F= -.29819055E+03 E0= -.29819055E+03  d E =0.000000E+00
  in kB     -36.76073   -26.84774   -25.42847     0.00000    -7.22390     0.00000
  largest force 8.3 meV/Å
point 5
DAV:  17    -0.298190318746E+03    0.52397E-06   -0.94039E-07 20392   0.418E-02
   1 F= -.29819032E+03 E0= -.29819032E+03  d E =0.000000E+00
  in kB     -36.54036   -26.71292   -25.20457     0.00000    -7.50134     0.00000
  largest force 18.1 meV/Å
point 6
DAV:  39    -0.298190549461E+03    0.50428E-06   -0.36238E-07 21712   0.169E-02
   1 F= -.29819055E+03 E0= -.29819055E+03  d E =0.000000E+00
  in kB     -36.88931   -26.97779   -25.54993     0.00000    -7.24245     0.00000
  largest force 7.4 meV/Å
point 7
DAV:  14    -0.298190555354E+03    0.76798E-07   -0.34465E-07 20392   0.176E-02
   1 F= -.29819056E+03 E0= -.29819056E+03  d E =0.000000E+00
  in kB     -36.73708   -26.86569   -25.51414     0.00000    -7.21990     0.00000
  largest force 6.9 meV/Å
point 8
DAV:  14    -0.298190555288E+03   -0.26233E-06   -0.64233E-07 20264   0.176E-02
   1 F= -.29819056E+03 E0= -.29819056E+03  d E =0.000000E+00
  in kB     -36.79285   -26.93650   -25.53426     0.00000    -7.21984     0.00000
  largest force 6.0 meV/Å
point 9
DAV:  19    -0.298180204294E+03    0.25975E-08   -0.61452E-07 22848   0.227E-02
   1 F= -.29818020E+03 E0= -.29818020E+03  d E =0.000000E+00
  in kB     -36.75053   -27.83196   -25.67112     0.00000    -7.33016     0.00000
  largest force 150.7 meV/Å
point 10
DAV:  19    -0.298190530549E+03   -0.65404E-06   -0.74329E-07 22824   0.252E-02
   1 F= -.29819053E+03 E0= -.29819053E+03  d E =0.000000E+00
  in kB     -36.80207   -26.96945   -25.57684     0.00000    -7.22878     0.00000
  largest force 13.1 meV/Å
point 11
DAV:  14    -0.298190549106E+03    0.23597E-06   -0.38253E-07 20288   0.164E-02
   1 F= -.29819055E+03 E0= -.29819055E+03  d E =0.000000E+00
  in kB     -36.69237   -26.84817   -25.48910     0.00000    -7.22409     0.00000
  largest force 3.6 meV/Å
point 12
DAV:  14    -0.298190549213E+03    0.88483E-07   -0.81764E-08 20240   0.628E-03
   1 F= -.29819055E+03 E0= -.29819055E+03  d E =0.000000E+00
  in kB     -36.73449   -26.88950   -25.52218     0.00000    -7.22379     0.00000
  largest force 2.3 meV/Å
```

For ε₁ = −1%, ε₄ = −1.5%, the points were:

```
point 1
DAV:  53    -0.298186341126E+03   -0.29813E-06   -0.14617E-06 24256   0.166E-02
   1 F= -.29818634E+03 E0= -.29818634E+03  d E =0.000000E+00
  in kB       3.00002   -10.28111    -9.40248     0.00000     8.81091     0.00000
  largest force 102.9 meV/Å
point 2
DAV:  18    -0.298189771855E+03    0.39057E-07   -0.49947E-06 33360   0.376E-02
   1 F= -.29818977E+03 E0= -.29818977E+03  d E =0.000000E+00
  in kB       0.69852   -10.06998   -10.13136     0.00000     7.49530     0.00000
  largest force 10.9 meV/Å
point 3
DAV:  14    -0.298189815063E+03    0.16208E-06   -0.92909E-07 20312   0.484E-02
   1 F= -.29818982E+03 E0= -.29818982E+03  d E =0.000000E+00
  in kB       0.75673   -10.03405    -9.92625     0.00000     7.57818     0.00000
  largest force 9.0 meV/Å
point 4
DAV:  11    -0.298189816224E+03    0.35972E-07   -0.22375E-06 25560   0.512E-02
   1 F= -.29818982E+03 E0= -.29818982E+03  d E =0.000000E+00
  in kB       0.71130   -10.08516   -10.03536     0.00000     7.55591     0.00000
  largest force 6.2 meV/Å
point 5
DAV:  35    -0.298189811594E+03   -0.31728E-06   -0.66804E-07 22240   0.342E-02
   1 F= -.29818981E+03 E0= -.29818981E+03  d E =0.000000E+00
  in kB       0.36350   -10.43252   -10.46225     0.00000     7.56004     0.00000
  largest force 3.1 meV/Å
point 6
DAV:  14    -0.298189813485E+03   -0.82681E-06   -0.49345E-07 20480   0.313E-02
   1 F= -.29818981E+03 E0= -.29818981E+03  d E =0.000000E+00
  in kB       0.71171   -10.12019   -10.03395     0.00000     7.61525     0.00000
  largest force 10.5 meV/Å
point 7
DAV:  15    -0.298189820258E+03    0.30247E-06   -0.34306E-07 20264   0.267E-02
   1 F= -.29818982E+03 E0= -.29818982E+03  d E =0.000000E+00
  in kB       0.68124   -10.14551   -10.09247     0.00000     7.57506     0.00000
  largest force 8.0 meV/Å
point 8
DAV:  14    -0.298189827534E+03   -0.14923E-07   -0.50844E-07 20264   0.149E-02
   1 F= -.29818983E+03 E0= -.29818983E+03  d E =0.000000E+00
  in kB       0.62374   -10.20070   -10.15250     0.00000     7.59761     0.00000
  largest force 3.8 meV/Å
point 9
DAV:  14    -0.298189827110E+03    0.42815E-06   -0.53287E-07 20336   0.291E-02
   1 F= -.29818983E+03 E0= -.29818983E+03  d E =0.000000E+00
  in kB       0.75883   -10.05117    -9.99965     0.00000     7.61161     0.00000
  largest force 3.4 meV/Å
point 10
DAV:  14    -0.298189823611E+03   -0.83313E-06   -0.60371E-07 20240   0.208E-02
   1 F= -.29818982E+03 E0= -.29818982E+03  d E =0.000000E+00
  in kB       0.71124   -10.10098   -10.02949     0.00000     7.61785     0.00000
  largest force 9.1 meV/Å
point 11
DAV:  21    -0.298081920422E+03    0.40080E-06   -0.14854E-06 25216   0.232E-02
   1 F= -.29808192E+03 E0= -.29808192E+03  d E =0.000000E+00
  in kB       0.64741   -12.86976    -6.47876     0.00000     6.69759     0.00000
  largest force 570.5 meV/Å
point 12
DAV:  22    -0.298189803335E+03   -0.38728E-06   -0.10830E-06 23456   0.245E-02
   1 F= -.29818980E+03 E0= -.29818980E+03  d E =0.000000E+00
  in kB       0.56321   -10.31368   -10.12338     0.00000     7.60660     0.00000
  largest force 8.8 meV/Å
point 13
DAV:  14    -0.298189795024E+03   -0.11297E-06   -0.47964E-07 20312   0.267E-02
   1 F= -.29818980E+03 E0= -.29818980E+03  d E =0.000000E+00
  in kB       0.69663   -10.17036    -9.99070     0.00000     7.60957     0.00000
  largest force 7.9 meV/Å
point 14
DAV:  15    -0.298189782319E+03   -0.62086E-06   -0.12933E-06 21680   0.188E-02
   1 F= -.29818978E+03 E0= -.29818978E+03  d E =0.000000E+00
  in kB       0.64407   -10.20602   -10.10676     0.00000     7.61813     0.00000
  largest force 5.7 meV/Å
point 15
DAV:  15    -0.298189784891E+03    0.54395E-07   -0.13064E-07 20224   0.918E-03
   1 F= -.29818978E+03 E0= -.29818978E+03  d E =0.000000E+00
  in kB       0.67008   -10.18092   -10.07992     0.00000     7.61927     0.00000
  largest force 6.6 meV/Å
```

Less the offset, the relaxed stress is 1.817 0.833 0.696 0.722 0.000 0.000 GPa, and the opposite strain's -1.961 -0.876 -0.886 -0.762 0.000 0.000. Half their difference is 1.889 0.854 0.791 0.742 0.000 0.000 GPa. Doubled, that is 3.778 1.708 1.582 1.484 0.000 0.000 GPa, against the whole strain's 3.832 1.710 1.597 1.466 0.000 0.000. The difference has a part of 0.0235 GPa that is common to the three normal stresses, and at most 0.0302 GPa besides. The first is read as noise in the pressure, which any strain would have, and over a normal strain of 2% it is 1.17 GPa in a constant. The second holds noise as well as any curvature, and over the whole strain's smallest component, 2%, it is 1.51 GPa.

### The tensor

A least-squares fit of a tensor with the crystal's symmetry to all these stresses has 2 to spare. It leaves at most 0.09 GPa unexplained in a constant, and a standard deviation of 0.08 GPa. With the atoms relaxed it is, in GPa:

```
   191.6     85.5     79.9      0.0      0.0      0.0
    85.5    191.6     79.9      0.0      0.0      0.0
    79.9     79.9    201.3      0.0      0.0      0.0
     0.0      0.0      0.0     48.9      0.0      0.0
     0.0      0.0      0.0      0.0     48.9      0.0
     0.0      0.0      0.0      0.0      0.0     53.0
```

With the atoms clamped it is:

```
   207.2     77.8     81.6      0.0      0.0      0.0
    77.8    207.2     81.6      0.0      0.0      0.0
    81.6     81.6    244.5      0.0      0.0      0.0
     0.0      0.0      0.0     57.6      0.0      0.0
     0.0      0.0      0.0      0.0     57.6      0.0
     0.0      0.0      0.0      0.0      0.0     64.7
```

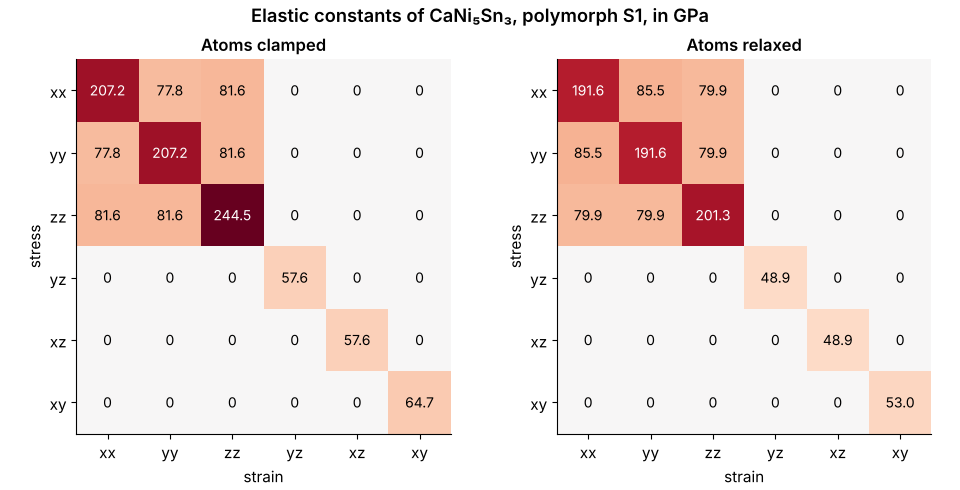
The elastic constants of polymorph S1 in GPa, with the atoms carried along by the strain (left) and after they relax (right). The atoms' own relaxation lowers the six diagonal constants by 8 to 18%.

The error bar of a constant is taken as the root of the summed squares of the fit's scatter, the change with the mesh and the change with the size of the strain, which is √(0.08² + 0.50² + 1.51²) = 1.59 GPa. A constant with an index of 1, 2 or 3 also has the noise in the pressure, which makes √(1.59² + 1.17²) = 1.98 GPa. It covers those alone, as far as the runs here test them. It leaves out the cutoff, the Fourier grids, the limit on forces, the stress left in the unstrained cell, the functional's error and the effect of temperature.

A crystal is mechanically stable if every strain costs energy, which needs all six eigenvalues to be positive in Kelvin's form, where each shear's row and column is multiplied by √2. They are 97.7, 97.7, 106.1, 106.1, 119.9 and 358.4 GPa. It is mechanically stable, since the tensor's least eigenvalue is 97.7 GPa, for a strain in the proportions ε₄ = 1. This tests uniform strains only. The atoms relax within each strained cell's own size and symmetry, so an unstable vibration need not show.

### A polycrystal's moduli

The compliance is the tensor's inverse. In 1/TPa it is:

```
    7.05    -2.37    -1.86     0.00     0.00     0.00
   -2.37     7.05    -1.86     0.00     0.00     0.00
   -1.86    -1.86     6.45     0.00     0.00     0.00
    0.00     0.00     0.00    20.47     0.00     0.00
    0.00     0.00     0.00     0.00    20.47     0.00
    0.00     0.00     0.00     0.00     0.00    18.85
```

Voigt's bound gives every grain the same strain. With A = C₁₁ + C₂₂ + C₃₃ = 584.5, B = C₁₂ + C₁₃ + C₂₃ = 245.4 and D = C₄₄ + C₅₅ + C₆₆ = 150.8 GPa, the bulk modulus is (A + 2B)/9 = 119.5 GPa and the shear modulus (A − B + 3D)/15 = 52.8 GPa. Reuss's bound gives every grain the same stress. The same sums of the compliance are A′ = 20.55, B′ = -6.09 and D′ = 59.79 per TPa, so the bulk modulus is 1/(A′ + 2B′) = 119.5 GPa and the shear modulus 15/(4A′ − 4B′ + 3D′) = 52.5 GPa.

Hill's means of the two bounds are K = 119.5 GPa and G = 52.6 GPa. Young's modulus is then 9KG/(3K + G) = 137.6 GPa, and Poisson's ratio (3K − 2G)/(6K + 2G) = 0.308. The universal index of anisotropy comes from the ratios of the bounds, as 5 × 52.757/52.458 + 119.469/119.458 − 6 = 0.03, where an isotropic solid has 0.

Pugh's ratio K/G is 2.27. The larger it is, the more easily the crystal shears for its resistance to compression.

### How it depends on direction

Written with four indices, C_ijkl is the entry of Voigt's matrix, and S_ijkl is that of the compliance above, halved for each of its two pairs of indices that is a shear. Along a unit vector n, Young's modulus is 1/(S_ijkl n_i n_j n_k n_l), and the linear compressibility, by which a pressure shortens that direction, is S_ijkk n_i n_j. The shear modulus and Poisson's ratio also depend on a second direction at right angles, so the table has their ranges. The squares of the three sound speeds are the eigenvalues of C_ijkl n_j n_l over the density. The directions are those of the conventional cell.

| direction | Young's modulus (GPa) | linear compressibility (1/TPa) | shear modulus (GPa) | Poisson's ratio | sound speeds (km/s) |
| --- | --- | --- | --- | --- | --- |
| [1 0 0] | 141.8 | 2.82 | 48.9 to 53.0 | 0.26 to 0.34 | 2.50, 2.60, 4.94 |
| [0 0 1] | 155.2 | 2.73 | 48.9 | 0.29 | 2.50, 2.50, 5.07 |
| [1 −1 0] | 141.8 | 2.82 | 48.9 to 53.0 | 0.26 to 0.34 | 2.50, 2.60, 4.94 |
| [1 0 1] | 134.7 | 2.81 | 52.2 to 53.9 | 0.31 | 2.58, 2.63, 4.90 |
| [1 −1 1] | 138.5 | 2.82 | 50.9 to 52.7 | 0.29 to 0.32 | 2.56, 2.59, 4.92 |

Over all directions, given as Cartesian unit vectors, Young's modulus runs from 131.7 GPa along (0.67, -0.37, 0.64) to 155.2 GPa along (0.00, 0.00, 1.00), and the linear compressibility runs from 2.73 per TPa along (0.00, 0.00, 1.00) to 2.82 per TPa along (0.75, -0.66, 0.00). The shear modulus runs from 48.9 to 58.1 GPa, and Poisson's ratio from 0.26 to 0.35.

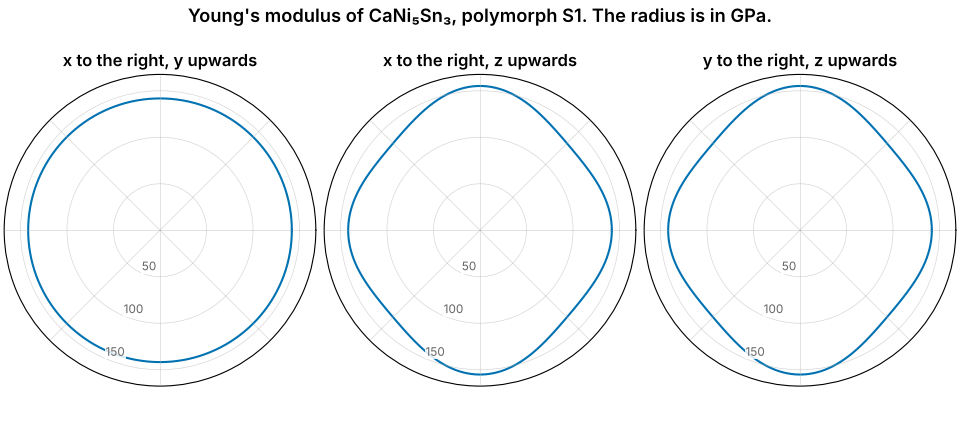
Young's modulus of polymorph S1 along each direction in the three Cartesian planes. An isotropic solid would give three equal circles. Over all directions, in these planes or not, it runs from 131.7 to 155.2 GPa.

### Sound and the Debye temperature

With the standard atomic masses, the cell's 1379.35 u in 292.28 Å³ make a density ρ of 7.837 g/cm³. In a polycrystal the longitudinal speed is √((K + 4G/3)/ρ) = 4.919 km/s and the transverse √(G/ρ) = 2.591 km/s. With these as v_l and v_t, Debye's mean speed is v = [(2/v_t³ + 1/v_l³)/3]^(−1/3) = 2.897 km/s. Averaging the single crystal's own 1/v³ over directions gives 2.896 km/s instead. With 18 atoms in the cell, Debye's wave number is k_D = (6π² N/V)^(1/3) = 1.5392 per Å, and the Debye temperature is ħ k_D v/k_B = 341 K. It governs the lattice's heat capacity at low temperatures, and ignores the optical branches.

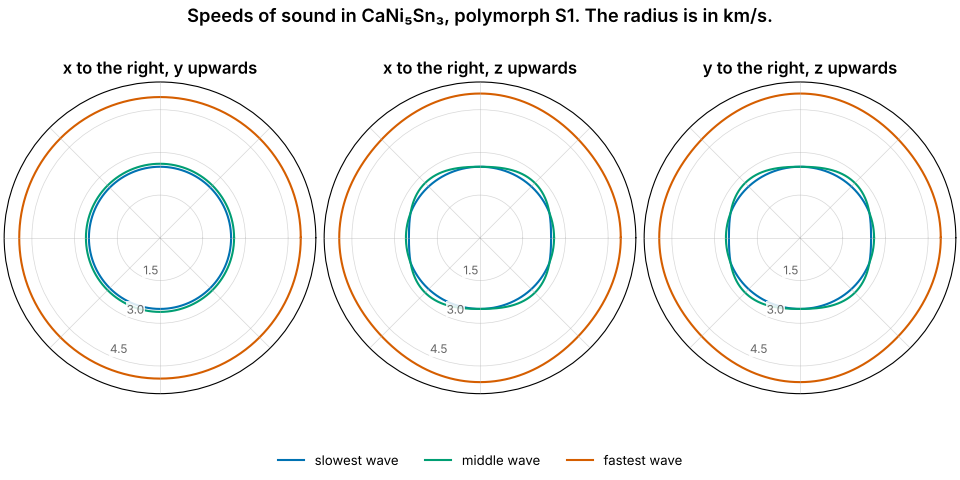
The phase speeds of the three sound waves of polymorph S1 along each direction in the three Cartesian planes. In these planes the slowest falls to 2.50 km/s, and the fastest reaches 5.07 km/s.

For error bars, the working above was repeated on 1,000 tensors. In each, every independent constant was shifted by a Gaussian draw with a standard deviation of 1.59 GPa. The noise in the pressure, 1.17 GPa, was drawn once for all the constants whose indices are both at most 3, and separately for each that has one such index. Half the range that holds the middle 68% of the results gives K = 119.5 ± 1.5 GPa, G = 52.6 ± 0.8 GPa, a Young's modulus of 137.6 ± 1.9 GPa, a Poisson's ratio of 0.308 ± 0.004, a longitudinal speed of 4.92 ± 0.02 km/s, a transverse speed of 2.59 ± 0.02 km/s and a Debye temperature of 341 ± 3 K. These leave out the uncertainty of Hill's mean itself, which the bounds put within ±0.0 GPa for K and ±0.1 GPa for G.

### Films

A film that is held to a substrate has an equal strain e in its plane and no stress on its faces. Its energy per volume is M e², where M is the plane's biaxial modulus, and its strain along the normal is proportional to e. The tensor gives these for the low-index planes:

| plane | biaxial modulus (GPa) | normal strain over e | energy at a misfit of 2% (meV/atom) |
| --- | --- | --- | --- |
| (1 0 0) | 205.0 | -0.86 | 8.3 |
| (0 0 1) | 213.6 | -0.79 | 8.7 |
| (1 1 0) | 205.0 | -0.86 | 8.3 |
| (1 0 1) | 199.7 | -0.88 | 8.1 |
| (1 1 1) | 193.2 | -0.92 | 7.8 |

### How far to trust it

These are the constants of a perfect crystal at 0 K without vibrations. Warming usually softens a crystal, and pores soften a polycrystal much more. No error bar here covers the functional's own error.
